# The electronic properties of each polymorph of Mg5Zn8Sn5O4F28

The nominal charges in Mg5Zn8Sn5O4F28 are Mg +2, Zn +2, Sn +2, O -2 and F -1. A search with a learned interatomic potential found its low states, of which a few were chosen to stand for the rest. The states were relaxed in DFT (VASP 6.6.1, r²SCAN+rVV10, PAW, a cutoff of 600 eV, no spin-orbit coupling and no U), keeping their symmetry. They were picked by the potential's energies, as the lowest states of the close polymorphs and of some unlike ones, with samples of the orderings, so some low states are left out. The relaxations used a coarser k-mesh than the final energies and bands. A structure is given by its space group, its conventional cell in Å and degrees, and one atom of each site, with its Wyckoff position and fractional coordinates. Wave vectors and meshes refer to the primitive cell that was calculated, which isn't always the one printed. An atom's neighbours are those within 1.2 times the distance of its nearest, with each distance scaled by the two atoms' covalent radii, and any within the sum of those radii.

The states, with their space group (at a looser tolerance than in the listed structures), their energy in meV per atom above the lowest in DFT and in the learned potential, their volume in Å³/atom, and their r²SCAN+rVV10 gap in eV:
F1-1 (one ordering of polymorph F1), P1: 0.0, 0.0, 12.73, 3.21 (5.38 in the hybrid)
F2-1 (one ordering of polymorph F2), P1: +0.3, 0.0, 12.69, 3.19 (5.35 in the hybrid)
F3-1 (one ordering of polymorph F3), P1: +1.2, +1.9, 12.52, 3.26 (5.59 in the hybrid)
S5 (an ordered state), P1: +2.0, +2.3, 12.53, 3.23 (5.56 in the hybrid)
S6 (an ordered state), P1: +2.1, +2.4, 12.68, 3.11 (5.29 in the hybrid)
S7 (an ordered state), P1: +2.3, +2.5, 12.55, 3.23 (5.54 in the hybrid)
S8 (an ordered state), P1: +2.8, +3.0, 12.53, 3.20 (5.51 in the hybrid)
S10 (an ordered state), P1: +2.9, +3.2, 12.50, 3.19 (5.50 in the hybrid)
S86 (an ordered state), P1: +13.8, +7.9, 14.01, 2.98 (5.18 in the hybrid)
F1-SQS (a special quasirandom structure of polymorph F1), P1: +45.1, +54.5, 12.71, 3.12 (5.33 in the hybrid)
The hybrid's share of exact exchange is 1/ε∞. For S5, S86, F2-1, F3-1, S7, S6, S8 and S10 it was taken from another low structure's ε∞. Any other ordering takes its framework's.

The polymorphs in DFT, with the static energy of the lowest state calculated for each, in meV per atom above the lowest of all and then against the competing mixture:
F1: 0.0, +61.7
F2: +0.3, +62.0
F3: +1.2, +62.9
S5: +2.0, +63.7
S6: +2.1, +63.9
S7: +2.3, +64.0
S8: +2.8, +64.5
S10: +2.9, +64.6
S86: +13.8, +75.5
In static DFT Mg5Zn8Sn5O4F28 lies 61.7 meV/atom above MgF2, SnF2, ZnF2, SnO2 and Sn, which are DFT's lowest mixture of the solids that the potential put in a mixture at any temperature. With the potential's free energies shifted by DFT, the lowest polymorph with DFT and its free energy above the products in meV per atom are F1 at +56.9 at 100 K, F1 at +52.9 at 300 K, F1 at +51.4 at 450 K, F1 at +50.8 at 600 K and F1 at +49.7 at 900 K. On that basis, at 100 K Mg5Zn8Sn5O4F28 is unstable, and would split into MgF2, Sn, SnF2, SnO2 and ZnF2; at 300 and 450 K it is unstable, and would split into MgF2, Sn2OF2, ZnF2 and ZnO; at 600 and 900 K it is unstable, and would split into MgF2, SnF2, ZnF2 and ZnO.

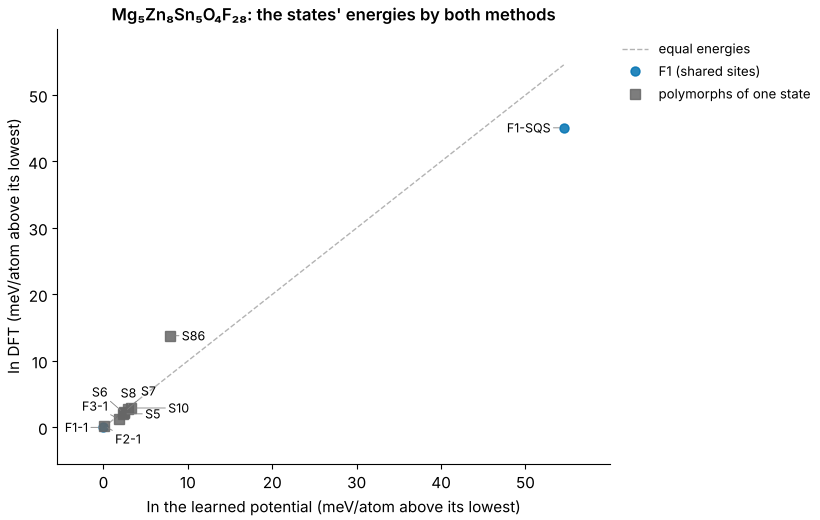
The static energies of the 10 states relaxed in r²SCAN+rVV10 against the learned potential's, by polymorph. Both put F1-1 lowest. After a common shift the two differ by 3.5 meV/atom, as a root mean square.

## Each polymorph's properties

The polymorphs' properties are for static structures, with no thermal expansion and no shift of the gap by vibrations.

Polymorph F1, from its one ordering with a weight in DFT, F1-1:
volume: 12.73 Å³/atom
r²SCAN+rVV10 gap: 3.212 eV
r²SCAN+rVV10 direct gap: 3.219 eV
gap in the hybrid: 5.385 eV
mean inverse hole mass: 0.07 per electron mass
mean inverse electron mass: 0.82 per electron mass
framework's ε∞: 2.92

Polymorph F2, from its one ordering with a weight in DFT, F2-1:
volume: 12.69 Å³/atom
r²SCAN+rVV10 gap: 3.195 eV
r²SCAN+rVV10 direct gap: 3.198 eV
gap in the hybrid: 5.345 eV
mean inverse hole mass: 0.05 per electron mass
mean inverse electron mass: 0.81 per electron mass

Polymorph F3, from its one ordering with a weight in DFT, F3-1:
volume: 12.52 Å³/atom
r²SCAN+rVV10 gap: 3.259 eV
r²SCAN+rVV10 direct gap: 3.271 eV
gap in the hybrid: 5.587 eV
mean inverse hole mass: 0.05 per electron mass
mean inverse electron mass: 0.85 per electron mass

Polymorph S5, which is taken as one ordered structure:
volume: 12.53 Å³/atom
r²SCAN+rVV10 gap: 3.234 eV
r²SCAN+rVV10 direct gap: 3.244 eV
gap in the hybrid: 5.556 eV
mean inverse hole mass: 0.05 per electron mass
mean inverse electron mass: 0.80 per electron mass

Polymorph S6, which is taken as one ordered structure:
volume: 12.68 Å³/atom
r²SCAN+rVV10 gap: 3.115 eV
r²SCAN+rVV10 direct gap: 3.119 eV
gap in the hybrid: 5.293 eV
mean inverse hole mass: 0.04 per electron mass
mean inverse electron mass: 0.72 per electron mass

Polymorph S7, which is taken as one ordered structure:
volume: 12.55 Å³/atom
r²SCAN+rVV10 gap: 3.226 eV
r²SCAN+rVV10 direct gap: 3.236 eV
gap in the hybrid: 5.545 eV
mean inverse hole mass: 0.06 per electron mass
mean inverse electron mass: 0.80 per electron mass

Polymorph S8, which is taken as one ordered structure:
volume: 12.53 Å³/atom
r²SCAN+rVV10 gap: 3.196 eV
r²SCAN+rVV10 direct gap: 3.205 eV
gap in the hybrid: 5.505 eV
mean inverse hole mass: 0.05 per electron mass
mean inverse electron mass: 0.79 per electron mass

Polymorph S10, which is taken as one ordered structure:
volume: 12.50 Å³/atom
r²SCAN+rVV10 gap: 3.188 eV
r²SCAN+rVV10 direct gap: 3.198 eV
gap in the hybrid: 5.502 eV
mean inverse hole mass: 0.05 per electron mass
mean inverse electron mass: 0.78 per electron mass

Polymorph S86, which is taken as one ordered structure:
volume: 14.01 Å³/atom
r²SCAN+rVV10 gap: 2.981 eV
r²SCAN+rVV10 direct gap: 2.981 eV
gap in the hybrid: 5.183 eV
mean inverse hole mass: 0.25 per electron mass
mean inverse electron mass: 0.96 per electron mass

The mean density of states of polymorph F1 at 300 K, per eV and atom, every 0.2 eV from -8 eV, with each ordering's valence top or Fermi level at 0:
0.25 0.24 0.29 0.51 0.66 0.70 0.87 1.07 1.12 1.06 1.11 1.20 1.23 1.30 1.28 1.37 1.31 1.29 1.25 1.32 1.39 1.33 1.12 0.80 0.71 0.51 0.41 0.39 0.18 0.23 0.36 0.15 0.23 0.18 0.14 0.12 0.10 0.15 0.01 0.03 0.16 0.02 0.00 0.00 0.00 0.00 0.00 0.00 0.00 0.00 0.00 0.00 0.00 0.00 0.00 0.00 0.08 0.16 0.17 0.15 0.18 0.19 0.20 0.19 0.19 0.16 0.17 0.18 0.22 0.26 0.21 0.19 0.28 0.25 0.22 0.19 0.25 0.24 0.17 0.08 0.17 0.20 0.21 0.24 0.26 0.23 0.22 0.27 0.27 0.27 0.27 0.31 0.31 0.30 0.29 0.30 0.33 0.37 0.33 0.34 0.33 0.34 0.28

The mean density of states of polymorph F1 at 900 K, per eV and atom, every 0.2 eV from -8 eV, with each ordering's valence top or Fermi level at 0:
0.25 0.24 0.29 0.51 0.66 0.70 0.87 1.07 1.12 1.06 1.11 1.20 1.23 1.30 1.28 1.37 1.31 1.29 1.25 1.32 1.39 1.33 1.12 0.80 0.71 0.51 0.41 0.39 0.18 0.23 0.36 0.15 0.23 0.18 0.14 0.12 0.10 0.15 0.01 0.03 0.16 0.02 0.00 0.00 0.00 0.00 0.00 0.00 0.00 0.00 0.00 0.00 0.00 0.00 0.00 0.00 0.08 0.16 0.17 0.15 0.18 0.19 0.20 0.19 0.19 0.16 0.17 0.18 0.22 0.26 0.21 0.19 0.28 0.25 0.22 0.19 0.25 0.24 0.17 0.08 0.17 0.20 0.21 0.24 0.26 0.23 0.22 0.27 0.27 0.27 0.27 0.31 0.31 0.30 0.29 0.30 0.33 0.37 0.33 0.34 0.33 0.34 0.28

The mean density of states of polymorph F2 at 300 K, per eV and atom, every 0.2 eV from -8 eV, with each ordering's valence top or Fermi level at 0:
0.27 0.19 0.41 0.55 0.66 0.64 0.87 1.13 1.07 1.05 1.09 1.17 1.20 1.32 1.34 1.40 1.27 1.25 1.28 1.40 1.46 1.20 1.11 0.80 0.63 0.50 0.46 0.32 0.20 0.23 0.35 0.15 0.25 0.19 0.11 0.11 0.09 0.15 0.03 0.03 0.16 0.02 0.00 0.00 0.00 0.00 0.00 0.00 0.00 0.00 0.00 0.00 0.00 0.00 0.00 0.00 0.08 0.17 0.16 0.15 0.17 0.20 0.18 0.17 0.21 0.17 0.17 0.20 0.25 0.21 0.20 0.22 0.23 0.25 0.21 0.21 0.24 0.25 0.20 0.12 0.17 0.15 0.19 0.24 0.25 0.21 0.23 0.29 0.29 0.26 0.31 0.31 0.32 0.30 0.30 0.28 0.30 0.33 0.36 0.36 0.36 0.33

The mean density of states of polymorph F2 at 900 K, per eV and atom, every 0.2 eV from -8 eV, with each ordering's valence top or Fermi level at 0:
0.27 0.19 0.41 0.55 0.66 0.64 0.87 1.13 1.07 1.05 1.09 1.17 1.20 1.32 1.34 1.40 1.27 1.25 1.28 1.40 1.46 1.20 1.11 0.80 0.63 0.50 0.46 0.32 0.20 0.23 0.35 0.15 0.25 0.19 0.11 0.11 0.09 0.15 0.03 0.03 0.16 0.02 0.00 0.00 0.00 0.00 0.00 0.00 0.00 0.00 0.00 0.00 0.00 0.00 0.00 0.00 0.08 0.17 0.16 0.15 0.17 0.20 0.18 0.17 0.21 0.17 0.17 0.20 0.25 0.21 0.20 0.22 0.23 0.25 0.21 0.21 0.24 0.25 0.20 0.12 0.17 0.15 0.19 0.24 0.25 0.21 0.23 0.29 0.29 0.26 0.31 0.31 0.32 0.30 0.30 0.28 0.30 0.33 0.36 0.36 0.36 0.33

The mean density of states of polymorph F3 at 300 K, per eV and atom, every 0.2 eV from -8 eV, with each ordering's valence top or Fermi level at 0:
0.05 0.15 0.19 0.45 0.71 0.67 0.71 0.87 1.03 0.98 1.01 1.12 1.18 1.19 1.34 1.24 1.26 1.28 1.16 1.22 1.32 1.40 1.33 1.25 0.85 0.76 0.71 0.56 0.39 0.20 0.11 0.28 0.09 0.18 0.13 0.14 0.13 0.17 0.19 0.04 0.16 0.02 0.00 0.00 0.00 0.00 0.00 0.00 0.00 0.00 0.00 0.00 0.00 0.00 0.00 0.00 0.01 0.07 0.18 0.20 0.18 0.16 0.21 0.21 0.20 0.15 0.16 0.16 0.18 0.24 0.22 0.23 0.21 0.22 0.22 0.19 0.19 0.27 0.28 0.21 0.14 0.07 0.16 0.22 0.20 0.20 0.20 0.23 0.23 0.28 0.30 0.32 0.33 0.33 0.30 0.33 0.27 0.27 0.30 0.32 0.33 0.36 0.36 0.32

The mean density of states of polymorph F3 at 900 K, per eV and atom, every 0.2 eV from -8 eV, with each ordering's valence top or Fermi level at 0:
0.05 0.15 0.19 0.45 0.71 0.67 0.71 0.87 1.03 0.98 1.01 1.12 1.18 1.19 1.34 1.24 1.26 1.28 1.16 1.22 1.32 1.40 1.33 1.25 0.85 0.76 0.71 0.56 0.39 0.20 0.11 0.28 0.09 0.18 0.13 0.14 0.13 0.17 0.19 0.04 0.16 0.02 0.00 0.00 0.00 0.00 0.00 0.00 0.00 0.00 0.00 0.00 0.00 0.00 0.00 0.00 0.01 0.07 0.18 0.20 0.18 0.16 0.21 0.21 0.20 0.15 0.16 0.16 0.18 0.24 0.22 0.23 0.21 0.22 0.22 0.19 0.19 0.27 0.28 0.21 0.14 0.07 0.16 0.22 0.20 0.20 0.20 0.23 0.23 0.28 0.30 0.32 0.33 0.33 0.30 0.33 0.27 0.27 0.30 0.32 0.33 0.36 0.36 0.32

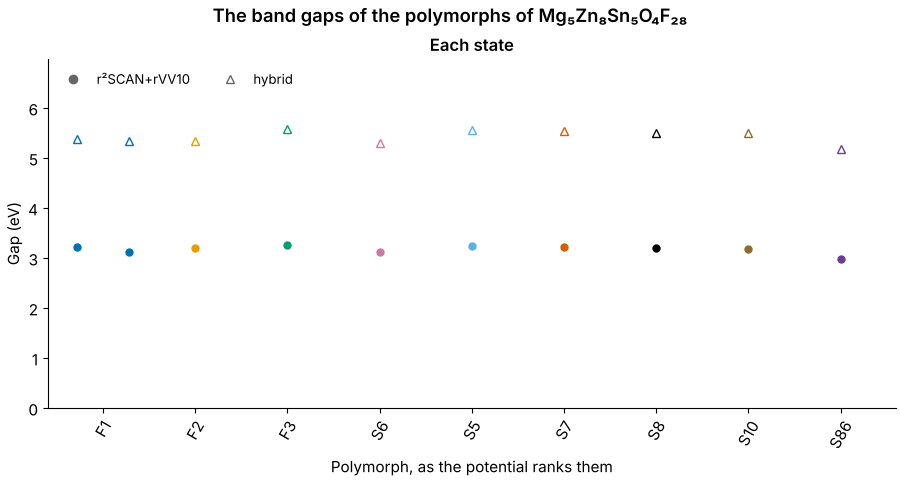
The gaps of each polymorph's states that have DFT, with the hybrid's as triangles; in r²SCAN+rVV10 F1 has 3.12 to 3.21 eV, counting the cell that began quasirandom.

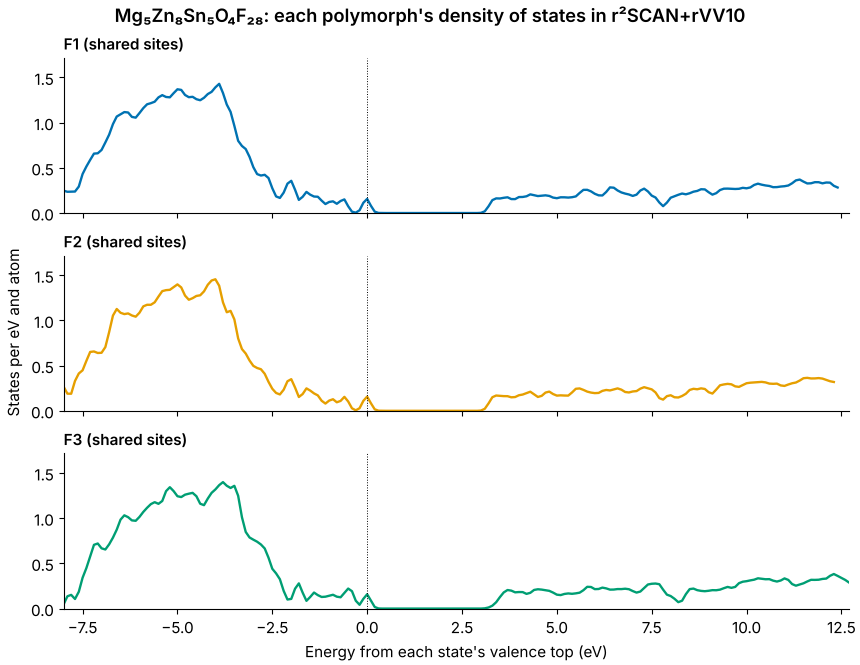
The density of states of F1, F2 and F3, the lowest 3 polymorphs in the potential at 300 K that have DFT. Each state's valence top is put at 0, and each is smeared by 0.1 eV.
